# Powder patterns and thermal motion: Sr3V5F26, polymorph S2

DFT here is VASP in r²SCAN+rVV10.

The nominal charges in Sr3V5F26 are Sr +2, V +4 and F -1.

The phonons here are calculated in the learned interatomic potential that was used for the structure search.

A powder pattern is how a laboratory would recognise the phase. The lines' places follow from the cell by Bragg's law, λ = 2d sin θ, and their strengths from the structure factor F = Σ f·exp(−2π² g·U·g)·exp(2πi g·r), summed over the atoms. Here g is the reciprocal vector of length 1/d, r an atom's place, U its tensor of mean square displacements, and f its scattering strength. For X-rays f starts at the atomic number and falls with sin θ/λ, and for neutrons it's a fixed length, which doesn't grow with the atomic number. Both come from standard tables for neutral, natural atoms. The wavelength is set to λ = 1.5406 Å (copper Kα₁) throughout.

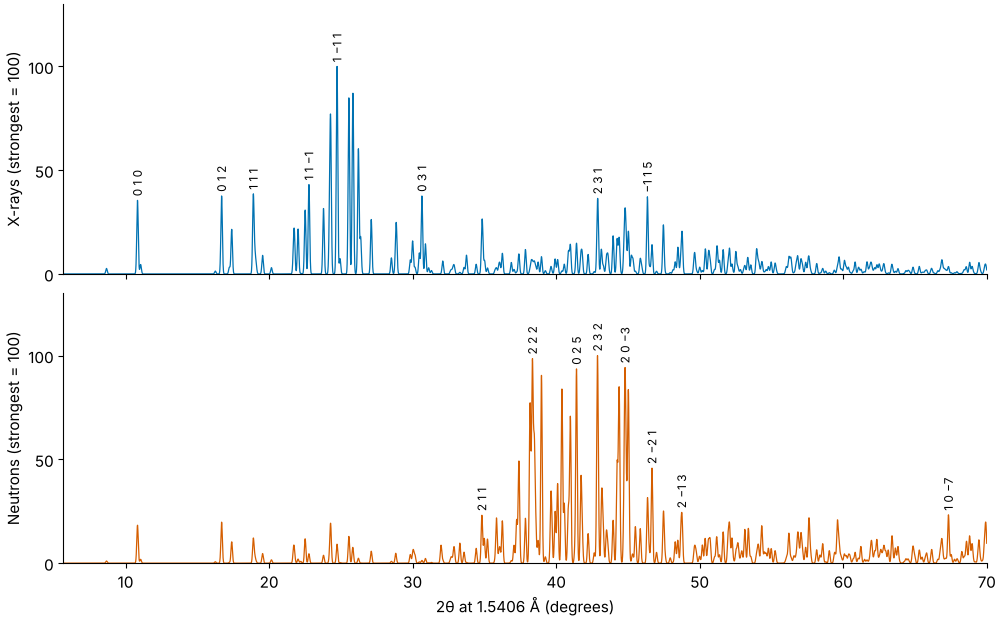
The calculated powder pattern of S2, for X-rays (top) and neutrons (bottom). Lines are given a full width of 0.12°, and some strong peaks are labelled, in the conventional cell of S2, by the reflection that adds the most at their top.

## Polymorph S2

DFT's static cell, in P1, has a = 5.145, b = 8.889 and c = 10.954 Å, with α = 67.7°, β = 85.5° and γ = 80.7°. The thermal strain comes from the learned potential's phonons in twelve strained cells. To first order it is the elastic compliance times Σ E·γ/V, where E is a mode's energy with its zero-point part, γ its Grüneisen tensor and V the volume. At 300 K that gives 1.42%, 0.48% and 0.76% along a, b and c. The cell then has a = 5.218, b = 8.931 and c = 11.036 Å, with α = 67.4°, β = 84.8° and γ = 80.3°, which is 2.4% larger in volume. The fractional coordinates are left as DFT's.

### Thermal motion

An atom of mass m has U = Σ E·e·e*/(m·ω²), averaged over the mesh's wave vectors and summed over the branches, where E is a mode's energy with its zero-point part and e the atom's part of its eigenvector. These come from the learned potential's harmonic phonons, on a mesh of 12×8×6. A finite mesh misses a little of the longest waves' motion. At 300 K the distinct sites have the following, in Å², with B = 8π²U for the mean.

| Element and Wyckoff letter | x | y | z | Least U | Middle | Greatest | Mean U | B |
| --- | --- | --- | --- | --- | --- | --- | --- | --- |
| F a | 0.2828 | 0.2183 | 0.9702 | 0.0097 | 0.0147 | 0.0202 | 0.0149 | 1.17 |
| F a | 0.5955 | 0.7139 | 0.9464 | 0.0121 | 0.0193 | 0.0306 | 0.0207 | 1.63 |
| F a | 0.6831 | 0.8248 | 0.2261 | 0.0102 | 0.0198 | 0.0312 | 0.0204 | 1.61 |
| F a | 0.3785 | 0.0296 | 0.4886 | 0.0128 | 0.0219 | 0.0285 | 0.0211 | 1.66 |
| F a | 0.1958 | 0.8960 | 0.0197 | 0.0086 | 0.0220 | 0.0373 | 0.0226 | 1.79 |
| F a | 0.6911 | 0.3051 | 0.6772 | 0.0093 | 0.0192 | 0.0306 | 0.0197 | 1.56 |
| F a | 0.8959 | 0.7104 | 0.6415 | 0.0117 | 0.0330 | 0.0355 | 0.0267 | 2.11 |
| F a | 0.1944 | 0.3378 | 0.7283 | 0.0106 | 0.0174 | 0.0194 | 0.0158 | 1.25 |
| F a | 0.7907 | 0.2079 | 0.9347 | 0.0096 | 0.0170 | 0.0197 | 0.0154 | 1.22 |
| F a | 0.3290 | 0.4549 | 0.0616 | 0.0121 | 0.0174 | 0.0418 | 0.0238 | 1.88 |
| F a | 0.8708 | 0.9511 | 0.4020 | 0.0097 | 0.0208 | 0.0262 | 0.0189 | 1.49 |
| F a | 0.4602 | 0.8181 | 0.7143 | 0.0082 | 0.0168 | 0.0639 | 0.0296 | 2.34 |
| F a | 0.6888 | 0.2720 | 0.3569 | 0.0142 | 0.0214 | 0.0232 | 0.0196 | 1.55 |
| F a | 0.0884 | 0.7361 | 0.8838 | 0.0091 | 0.0243 | 0.0344 | 0.0226 | 1.78 |
| F a | 0.1375 | 0.0397 | 0.7578 | 0.0113 | 0.0193 | 0.0441 | 0.0249 | 1.97 |
| F a | 0.2130 | 0.7694 | 0.3004 | 0.0094 | 0.0251 | 0.0341 | 0.0228 | 1.80 |
| F a | 0.5571 | 0.0338 | 0.8511 | 0.0084 | 0.0152 | 0.0274 | 0.0170 | 1.34 |
| F a | 0.4879 | 0.4739 | 0.8194 | 0.0091 | 0.0208 | 0.0255 | 0.0185 | 1.46 |
| F a | 0.1879 | 0.3363 | 0.3024 | 0.0110 | 0.0200 | 0.0273 | 0.0194 | 1.53 |
| F a | 0.3698 | 0.4789 | 0.4651 | 0.0109 | 0.0164 | 0.0257 | 0.0177 | 1.39 |
| F a | 0.7933 | 0.0306 | 0.6032 | 0.0100 | 0.0197 | 0.0452 | 0.0250 | 1.97 |
| F a | 0.8432 | 0.5432 | 0.4071 | 0.0099 | 0.0221 | 0.0316 | 0.0212 | 1.67 |
| F a | 0.5193 | 0.7416 | 0.4860 | 0.0088 | 0.0195 | 0.0287 | 0.0190 | 1.50 |
| F a | 0.8246 | 0.3461 | 0.1113 | 0.0104 | 0.0177 | 0.0325 | 0.0202 | 1.59 |
| F a | 0.4896 | 0.1435 | 0.2071 | 0.0095 | 0.0179 | 0.0305 | 0.0193 | 1.52 |
| F a | 0.5280 | 0.5644 | 0.2162 | 0.0085 | 0.0133 | 0.0311 | 0.0176 | 1.39 |
| V a | 0.3310 | 0.8659 | 0.8714 | 0.0076 | 0.0079 | 0.0123 | 0.0093 | 0.73 |
| V a | 0.4998 | 0.3476 | 0.2109 | 0.0070 | 0.0097 | 0.0185 | 0.0117 | 0.93 |
| V a | 0.6693 | 0.8863 | 0.5505 | 0.0067 | 0.0096 | 0.0160 | 0.0108 | 0.85 |
| V a | 0.5048 | 0.2611 | 0.8264 | 0.0077 | 0.0088 | 0.0110 | 0.0092 | 0.72 |
| V a | 0.5277 | 0.6527 | 0.3491 | 0.0069 | 0.0092 | 0.0114 | 0.0092 | 0.72 |
| Sr a | 0.0699 | 0.2633 | 0.5315 | 0.0092 | 0.0110 | 0.0177 | 0.0126 | 1.00 |
| Sr a | 0.9511 | 0.4979 | 0.8793 | 0.0093 | 0.0169 | 0.0218 | 0.0160 | 1.26 |
| Sr a | 0.9777 | 0.0361 | 0.1634 | 0.0084 | 0.0099 | 0.0232 | 0.0138 | 1.09 |

| T (K) | Mean U of F | Mean U of V | Mean U of Sr |
| --- | --- | --- | --- |
| 0 | 0.0047 | 0.0018 | 0.0021 |
| 100 | 0.0083 | 0.0038 | 0.0051 |
| 200 | 0.0142 | 0.0069 | 0.0096 |
| 300 | 0.0205 | 0.0100 | 0.0142 |
| 400 | 0.0270 | 0.0132 | 0.0188 |
| 600 | 0.0401 | 0.0197 | 0.0281 |
| 900 | 0.0598 | 0.0294 | 0.0420 |

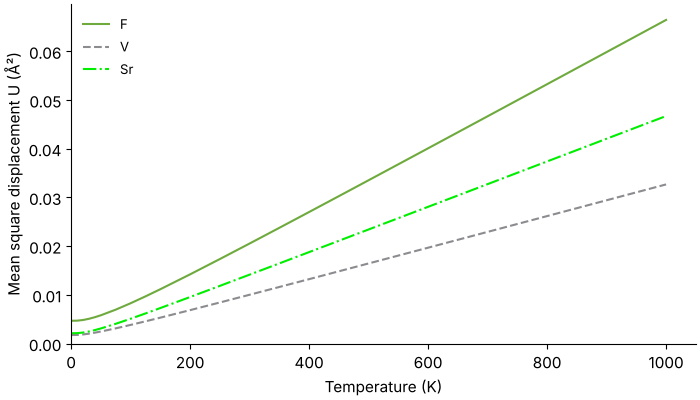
The harmonic mean square displacement along one direction in S2, averaged over directions and over each element's atoms. What remains at 0 K is zero-point motion.

### The strongest X-ray line, worked through

For 1 −1 1, d = 3.5968 Å, so 2θ = 24.73° and sin θ/λ = 0.1390 per Å. Each element's sum is over its atoms in the calculated cell of 34, and holds their phases and thermal factors.

| Element | f (electrons) | Sum, real part | Imaginary part |
| --- | --- | --- | --- |
| F | 7.74 | 0.043 | 0.370 |
| V | 19.04 | −0.586 | 3.822 |
| Sr | 32.64 | −0.223 | 2.275 |

Adding f times each sum gives |F| = 151.0 electrons. The line's strength is |F|² times the number of equivalent reflections, 2, times the Lorentz and polarisation factor (1 + cos²2θ)/(sin²θ·cos θ) = 40.7. Neutrons have the same form without the factor 1 + cos²2θ.

### Lines

From 2θ = 3.1° to 70°, 343 distinct reflections reach 1% of the strongest for X-rays or for neutrons. These are the 150 strongest. Reflections that overlap are listed apart.

| h k l | d (Å) | 2θ (°) | Equivalents | X-ray F (electrons) | X-ray strength (strongest = 100) | Neutron F (fm) | Neutron strength (strongest = 100) |
| --- | --- | --- | --- | --- | --- | --- | --- |
| 0 1 0 | 8.1608 | 10.83 | 2 | 38.6 | 35.5 | 10.5 | 20.2 |
| 0 1 2 | 5.3070 | 16.69 | 2 | 61.6 | 37.6 | 16.7 | 21.9 |
| 0 0 2 | 5.0937 | 17.40 | 2 | 48.6 | 21.5 | 12.5 | 11.4 |
| 1 1 1 | 4.6912 | 18.90 | 2 | 69.9 | 37.5 | 14.6 | 13.0 |
| 1 1 0 | 4.6658 | 19.01 | 2 | 33.3 | 8.4 | 7.2 | 3.1 |
| 1 0 −1 | 4.5375 | 19.55 | 2 | 35.3 | 8.9 | 9.4 | 5.1 |
| 1 −1 0 | 4.0911 | 21.71 | 2 | 41.3 | 9.8 | 11.9 | 6.6 |
| 0 2 0 | 4.0804 | 21.76 | 2 | 52.5 | 15.8 | 10.0 | 4.6 |
| −1 1 1 | 4.0335 | 22.02 | 2 | 62.2 | 21.6 | 6.9 | 2.2 |
| 1 1 2 | 3.9463 | 22.51 | 2 | 75.9 | 30.8 | 17.2 | 13.0 |
| 1 1 −1 | 3.9012 | 22.78 | 2 | 90.9 | 43.0 | 10.8 | 5.0 |
| 0 1 −2 | 3.7370 | 23.79 | 2 | 81.4 | 31.5 | 10.3 | 4.2 |
| 1 0 2 | 3.6723 | 24.22 | 2 | 73.4 | 24.7 | 9.0 | 3.1 |
| 1 2 1 | 3.6624 | 24.28 | 2 | 103.7 | 49.0 | 20.8 | 16.3 |
| 0 1 3 | 3.6599 | 24.30 | 2 | 62.8 | 17.9 | 10.2 | 3.9 |
| 1 −1 1 | 3.5968 | 24.73 | 2 | 151.0 | 100.0 | 16.6 | 10.1 |
| 1 0 −2 | 3.5673 | 24.94 | 2 | 41.4 | 7.4 | 2.9 | 0.3 |
| −1 1 2 | 3.4825 | 25.56 | 2 | 144.0 | 84.9 | 20.4 | 14.2 |
| 1 2 0 | 3.4488 | 25.81 | 2 | 72.6 | 21.2 | 10.8 | 3.9 |
| 1 2 2 | 3.4442 | 25.85 | 2 | 131.9 | 69.5 | 12.2 | 5.0 |
| 0 0 3 | 3.3958 | 26.22 | 2 | 124.6 | 60.2 | 9.0 | 2.6 |
| 0 2 −1 | 3.3759 | 26.38 | 2 | 67.6 | 17.5 | 1.5 | 0.1 |
| 0 2 3 | 3.2857 | 27.12 | 2 | 85.2 | 26.2 | 14.4 | 6.3 |
| 1 1 3 | 3.1272 | 28.52 | 2 | 48.8 | 7.7 | 6.0 | 1.0 |
| −1 2 1 | 3.0951 | 28.82 | 2 | 58.3 | 10.8 | 13.8 | 5.1 |
| 1 1 −2 | 3.0898 | 28.87 | 2 | 73.2 | 17.0 | 2.6 | 0.2 |
| 1 −2 0 | 2.9921 | 29.84 | 2 | 47.6 | 6.7 | 13.4 | 4.6 |
| 1 2 −1 | 2.9765 | 30.00 | 2 | 72.2 | 15.2 | 11.3 | 3.2 |
| −1 2 2 | 2.9316 | 30.47 | 2 | 59.8 | 10.1 | 5.2 | 0.7 |
| 0 3 1 | 2.9149 | 30.65 | 2 | 116.1 | 37.5 | 7.7 | 1.5 |
| 0 3 2 | 2.8925 | 30.89 | 2 | 72.8 | 14.5 | 10.2 | 2.5 |
| 1 0 −3 | 2.7965 | 31.98 | 2 | 4.5 | 0.1 | 20.6 | 9.5 |
| 0 3 0 | 2.7203 | 32.90 | 2 | 36.3 | 3.1 | 18.0 | 6.8 |
| 1 −2 1 | 2.6892 | 33.29 | 2 | 18.1 | 0.8 | 22.7 | 10.7 |
| 0 2 4 | 2.6535 | 33.75 | 2 | 63.2 | 9.0 | 4.3 | 0.4 |
| −1 2 3 | 2.6030 | 34.43 | 2 | 46.5 | 4.7 | 20.1 | 7.9 |
| 2 1 1 | 2.5742 | 34.82 | 2 | 87.0 | 15.9 | 36.5 | 25.4 |
| 2 0 0 | 2.5708 | 34.87 | 2 | 80.3 | 13.5 | 1.7 | 0.1 |
| 1 3 0 | 2.5629 | 34.98 | 2 | 5.4 | 0.1 | 22.9 | 9.9 |
| 0 0 4 | 2.5469 | 35.21 | 2 | 32.8 | 2.2 | 24.6 | 11.3 |
| 1 1 4 | 2.5034 | 35.84 | 2 | 36.9 | 2.7 | 36.3 | 23.8 |
| 1 2 4 | 2.4875 | 36.08 | 2 | 46.9 | 4.3 | 20.0 | 7.2 |
| 1 1 −3 | 2.4765 | 36.24 | 2 | 45.5 | 4.0 | 27.5 | 13.4 |
| 2 0 −1 | 2.4757 | 36.26 | 2 | 55.7 | 6.0 | 22.9 | 9.3 |
| 1 −1 3 | 2.4238 | 37.06 | 2 | 34.3 | 2.2 | 23.6 | 9.5 |
| 0 3 −1 | 2.4123 | 37.24 | 2 | 20.8 | 0.8 | 36.6 | 22.6 |
| 2 2 1 | 2.4034 | 37.39 | 2 | 54.8 | 5.4 | 38.8 | 25.3 |
| 2 1 −1 | 2.4016 | 37.42 | 2 | 50.8 | 4.7 | 43.4 | 31.5 |
| −1 3 1 | 2.3746 | 37.86 | 2 | 81.9 | 11.8 | 38.2 | 23.9 |
| 2 −1 0 | 2.3562 | 38.17 | 2 | 21.7 | 0.8 | 31.1 | 15.6 |
| −1 3 2 | 2.3552 | 38.18 | 2 | 24.3 | 1.0 | 64.3 | 66.6 |
| 0 3 4 | 2.3505 | 38.26 | 2 | 54.4 | 5.1 | 26.0 | 10.9 |
| 2 2 2 | 2.3456 | 38.34 | 2 | 48.3 | 4.0 | 77.5 | 96.1 |
| −1 1 4 | 2.3425 | 38.40 | 2 | 34.2 | 2.0 | 28.0 | 12.5 |
| −2 1 1 | 2.3379 | 38.48 | 2 | 53.9 | 4.9 | 60.1 | 57.5 |
| 2 2 0 | 2.3329 | 38.56 | 2 | 37.8 | 2.4 | 32.0 | 16.3 |
| 2 0 2 | 2.3223 | 38.74 | 2 | 58.6 | 5.7 | 27.5 | 11.9 |
| 1 0 4 | 2.3090 | 38.98 | 2 | 71.1 | 8.3 | 80.2 | 100.0 |
| 1 3 4 | 2.2723 | 39.63 | 2 | 39.8 | 2.5 | 28.3 | 12.1 |
| 1 −3 0 | 2.2723 | 39.63 | 2 | 21.6 | 0.7 | 36.0 | 19.6 |
| 2 0 −2 | 2.2688 | 39.70 | 2 | 21.8 | 0.7 | 29.3 | 12.9 |
| 1 0 −4 | 2.2563 | 39.92 | 2 | 66.1 | 6.8 | 37.5 | 20.9 |
| 2 −1 1 | 2.2555 | 39.94 | 2 | 16.5 | 0.4 | 21.4 | 6.8 |
| −1 2 4 | 2.2468 | 40.10 | 2 | 66.9 | 6.9 | 53.5 | 42.3 |
| 0 2 −3 | 2.2309 | 40.40 | 2 | 30.6 | 1.4 | 79.7 | 92.6 |
| −1 3 3 | 2.2223 | 40.56 | 2 | 55.9 | 4.7 | 46.6 | 31.4 |
| −2 1 2 | 2.2083 | 40.83 | 2 | 49.0 | 3.6 | 33.4 | 16.0 |
| 2 1 3 | 2.2059 | 40.88 | 2 | 59.9 | 5.3 | 27.5 | 10.8 |
| 0 4 2 | 2.2002 | 40.99 | 2 | 96.3 | 13.7 | 73.6 | 77.0 |
| 0 2 5 | 2.1786 | 41.41 | 2 | 80.1 | 9.2 | 66.2 | 61.1 |
| 0 1 5 | 2.1782 | 41.42 | 2 | 62.4 | 5.6 | 55.0 | 42.1 |
| 2 2 −1 | 2.1635 | 41.72 | 2 | 35.9 | 1.8 | 28.6 | 11.3 |
| 0 4 1 | 2.1628 | 41.73 | 2 | 55.8 | 4.4 | 47.0 | 30.4 |
| 1 4 2 | 2.1588 | 41.81 | 2 | 79.9 | 9.0 | 33.9 | 15.7 |
| 0 4 3 | 2.1385 | 42.22 | 2 | 82.6 | 9.4 | 34.2 | 15.7 |
| 2 3 2 | 2.1083 | 42.86 | 2 | 103.1 | 14.1 | 72.7 | 69.4 |
| 2 3 1 | 2.1065 | 42.90 | 2 | 106.9 | 15.2 | 45.0 | 26.5 |
| 1 4 3 | 2.1057 | 42.92 | 2 | 90.7 | 10.9 | 46.2 | 27.9 |
| 0 3 −2 | 2.0951 | 43.14 | 2 | 92.3 | 11.2 | 29.8 | 11.5 |
| 1 2 −3 | 2.0930 | 43.19 | 2 | 26.1 | 0.9 | 47.3 | 29.0 |
| 1 2 5 | 2.0889 | 43.28 | 2 | 32.1 | 1.3 | 31.7 | 13.0 |
| 2 0 3 | 2.0789 | 43.50 | 2 | 75.8 | 7.4 | 34.8 | 15.5 |
| 2 −1 2 | 2.0748 | 43.59 | 2 | 70.0 | 6.3 | 25.9 | 8.5 |
| 1 1 5 | 2.0578 | 43.97 | 2 | 120.9 | 18.4 | 42.6 | 22.8 |
| 2 −2 0 | 2.0456 | 44.24 | 2 | 115.1 | 16.4 | 64.2 | 51.1 |
| 0 4 0 | 2.0402 | 44.37 | 2 | 87.4 | 9.4 | 62.3 | 47.9 |
| 1 1 −4 | 2.0386 | 44.40 | 2 | 43.2 | 2.3 | 31.8 | 12.5 |
| 0 3 5 | 2.0385 | 44.40 | 2 | 71.6 | 6.3 | 55.6 | 38.1 |
| −1 3 4 | 2.0245 | 44.73 | 2 | 87.4 | 9.3 | 41.3 | 20.8 |
| 2 0 −3 | 2.0217 | 44.79 | 2 | 124.7 | 18.7 | 77.3 | 72.6 |
| 2 3 0 | 2.0203 | 44.83 | 2 | 80.7 | 7.9 | 41.8 | 21.2 |
| 1 −1 4 | 2.0179 | 44.88 | 2 | 91.2 | 10.0 | 39.1 | 18.5 |
| −2 1 3 | 2.0145 | 44.96 | 2 | 28.8 | 1.0 | 35.2 | 14.9 |
| 1 3 −2 | 2.0115 | 45.03 | 2 | 129.6 | 20.0 | 84.4 | 85.8 |
| 1 −2 3 | 2.0030 | 45.23 | 2 | 84.2 | 8.4 | 5.8 | 0.4 |
| 1 4 0 | 1.9982 | 45.35 | 2 | 75.9 | 6.8 | 13.3 | 2.1 |
| 1 3 5 | 1.9912 | 45.52 | 2 | 33.9 | 1.3 | 40.6 | 19.4 |
| 1 4 4 | 1.9773 | 45.86 | 2 | 78.2 | 7.0 | 39.6 | 18.3 |
| −1 1 5 | 1.9572 | 46.35 | 2 | 180.3 | 36.3 | 50.8 | 29.5 |
| 2 1 4 | 1.9547 | 46.42 | 2 | 39.5 | 1.7 | 29.8 | 10.1 |
| 2 −2 1 | 1.9446 | 46.67 | 2 | 113.1 | 14.1 | 66.9 | 50.6 |
| 2 1 −3 | 1.9141 | 47.46 | 2 | 121.6 | 15.6 | 27.9 | 8.6 |
| 1 0 5 | 1.9133 | 47.48 | 2 | 89.1 | 8.4 | 41.8 | 19.2 |
| 2 3 4 | 1.8831 | 48.29 | 2 | 75.6 | 5.8 | 32.6 | 11.4 |
| 2 3 −1 | 1.8767 | 48.47 | 2 | 61.2 | 3.8 | 29.9 | 9.5 |
| 1 −3 2 | 1.8760 | 48.49 | 2 | 92.6 | 8.6 | 15.2 | 2.5 |
| 0 2 −4 | 1.8685 | 48.69 | 2 | 74.0 | 5.5 | 37.5 | 14.8 |
| 2 −1 3 | 1.8657 | 48.77 | 2 | 114.5 | 13.0 | 42.2 | 18.7 |
| 1 4 −1 | 1.8340 | 49.67 | 2 | 83.1 | 6.6 | 24.0 | 5.9 |
| 0 3 −3 | 1.8164 | 50.18 | 2 | 41.8 | 1.6 | 31.1 | 9.7 |
| 1 4 5 | 1.8099 | 50.38 | 2 | 89.4 | 7.4 | 35.5 | 12.5 |
| 2 4 3 | 1.8017 | 50.62 | 2 | 101.3 | 9.4 | 28.2 | 7.8 |
| 2 −2 2 | 1.7984 | 50.72 | 2 | 82.0 | 6.1 | 34.7 | 11.9 |
| 2 0 −4 | 1.7836 | 51.17 | 2 | 75.0 | 5.0 | 34.4 | 11.5 |
| 1 2 −4 | 1.7821 | 51.22 | 2 | 104.8 | 9.8 | 19.4 | 3.6 |
| 0 3 6 | 1.7690 | 51.63 | 2 | 102.7 | 9.2 | 37.1 | 13.1 |
| 0 5 2 | 1.7577 | 51.98 | 2 | 59.8 | 3.1 | 28.6 | 7.7 |
| 1 5 2 | 1.7548 | 52.08 | 2 | 116.1 | 11.6 | 45.3 | 19.3 |
| 1 5 3 | 1.7496 | 52.24 | 2 | 66.4 | 3.7 | 30.5 | 8.7 |
| −2 2 4 | 1.7413 | 52.51 | 2 | 106.4 | 9.5 | 11.6 | 1.2 |
| 2 2 −3 | 1.7375 | 52.64 | 2 | 61.2 | 3.1 | 28.5 | 7.5 |
| 2 1 5 | 1.7221 | 53.14 | 2 | 18.9 | 0.3 | 38.9 | 13.8 |
| 0 5 1 | 1.7153 | 53.37 | 2 | 53.8 | 2.3 | 28.8 | 7.5 |
| 0 0 6 | 1.6979 | 53.96 | 2 | 98.7 | 7.7 | 12.5 | 1.4 |
| 0 4 −2 | 1.6879 | 54.30 | 2 | 64.8 | 3.3 | 39.7 | 13.9 |
| 2 1 −4 | 1.6864 | 54.36 | 2 | 67.3 | 3.5 | 30.0 | 7.9 |
| 3 1 −1 | 1.6743 | 54.78 | 2 | 64.8 | 3.2 | 29.2 | 7.4 |
| −1 1 6 | 1.6687 | 54.98 | 2 | 32.2 | 0.8 | 29.0 | 7.2 |
| 2 −3 1 | 1.6612 | 55.25 | 2 | 79.4 | 4.7 | 27.2 | 6.3 |
| 1 4 6 | 1.6350 | 56.21 | 2 | 102.6 | 7.6 | 42.3 | 14.9 |
| 3 2 3 | 1.6187 | 56.83 | 2 | 89.9 | 5.7 | 38.1 | 11.9 |
| −2 3 4 | 1.6167 | 56.91 | 2 | 41.2 | 1.2 | 28.9 | 6.8 |
| 2 4 −1 | 1.6132 | 57.04 | 2 | 74.4 | 3.9 | 33.9 | 9.3 |
| 1 5 5 | 1.6046 | 57.38 | 2 | 90.0 | 5.6 | 32.2 | 8.4 |
| 0 2 −5 | 1.5988 | 57.60 | 2 | 8.2 | 0.0 | 28.7 | 6.6 |
| 3 −1 1 | 1.5982 | 57.63 | 2 | 68.7 | 3.2 | 33.0 | 8.7 |
| 2 −3 2 | 1.5502 | 59.59 | 2 | 45.2 | 1.3 | 47.5 | 17.2 |
| 2 −4 0 | 1.4961 | 61.98 | 2 | 65.5 | 2.5 | 35.3 | 8.9 |
| 2 −1 5 | 1.4824 | 62.61 | 2 | 44.3 | 1.1 | 30.4 | 6.5 |
| 2 5 5 | 1.4715 | 63.13 | 2 | 11.5 | 0.1 | 31.3 | 6.9 |
| 0 6 2 | 1.4574 | 63.81 | 2 | 67.9 | 2.5 | 34.4 | 8.2 |
| 2 0 −6 | 1.3983 | 66.86 | 2 | 76.9 | 2.9 | 37.3 | 8.9 |
| 1 0 −7 | 1.3898 | 67.32 | 2 | 70.3 | 2.4 | 54.8 | 19.1 |
| −2 4 5 | 1.3891 | 67.36 | 2 | 52.9 | 1.4 | 35.8 | 8.2 |
| 0 3 8 | 1.3669 | 68.60 | 2 | 6.2 | 0.0 | 33.2 | 6.9 |
| 2 4 −3 | 1.3634 | 68.80 | 2 | 86.2 | 3.4 | 38.9 | 9.4 |
| 2 4 7 | 1.3605 | 68.97 | 2 | 74.8 | 2.6 | 32.2 | 6.4 |
| 3 4 −1 | 1.3522 | 69.45 | 2 | 99.0 | 4.4 | 40.8 | 10.2 |
| −1 6 2 | 1.3456 | 69.84 | 2 | 74.0 | 2.5 | 35.0 | 7.4 |
| −2 5 3 | 1.3439 | 69.95 | 2 | 24.7 | 0.3 | 42.2 | 10.8 |

## Limits

As a test, six supercells were drawn from the harmonic phonons' own distribution of displacements, with zero-point motion. This is the rms force that the harmonic constants miss in them, as a share of the whole, at the first of 100, 300 and 600 K where it passes 40%. The test's supercell is smaller than the phonons', and has harmonic constants of its own. A large share need not shift an element's mean frequency much.

| T (K) | All atoms of S2 | F | V | Sr |
| --- | --- | --- | --- | --- |
| 300 | 31% | 34% | 26% | 42% |
| 600 | 46% | 48% | 39% | 56% |

Texture, absorption, anomalous scattering and diffuse scattering are left out. The neutron pattern is the nuclei's alone, with no magnetic lines. In S2 46% of the rms force at 600 K isn't harmonic, so its values at that temperature and above are rough. For Sr in S2 42% of the rms force isn't harmonic at 300 K, so that element's motion is rough from there. No separate long-range electric term is added to the phonons, so the splitting of longitudinal from transverse optical modes is missing at Γ and rough near it.
